# Band edges against the vacuum: Si4SnPbO12, polymorph F1

The nominal charges in Si4SnPbO12 are Si +4, Sn +4, Pb +4 and O -2.

## Set-up

The slabs are cut from polymorph F1, in its state F1-1, as DFT relaxed it. The slabs are those of the surface energies, with the same indices.

A crystal's levels have no zero of their own, so a slab ties them to the vacuum. A thin slab's own levels are moved by its faces and by confinement, so the crystal's edges are carried into it instead, by the potential at the cores of the atoms in its middle. The ionisation energy runs from the valence top to the vacuum, and the electron affinity from the conduction bottom. Both depend on the face, through its dipole.

## The crystal

In r²SCAN+rVV10 on a 6×6×3 mesh, VASP printed the potential at each atom's core, and the levels at the k-points of the two edges:

```
 average (electrostatic) potential at core
       1-116.6173       2-116.6174       3-116.6174       4-116.5780       5-116.5779
       6-116.5780       7-116.6173       8-116.6174       9-116.6174      10-116.5780
      11-116.5779      12-116.5780      13 -84.9697      14 -84.9697      15 -84.9697
      16 -84.9697      17 -78.8259      18 -53.8071

 k-point     4 :       0.5000    0.0000    0.0000
  band No.  band energies     occupation 
     57       5.4973      2.00000
     58       5.6172      2.00000
     59       5.9211      2.00000
     60       9.0046      0.00000
     61      11.5024      0.00000
     62      14.3390      0.00000

 k-point     1 :       0.0000    0.0000    0.0000
  band No.  band energies     occupation 
     57       5.6799      2.00000
     58       5.6800      2.00000
     59       5.7732      2.00000
     60       8.1979      0.00000
     61      11.1502      0.00000
     62      14.1552      0.00000
```

The highest filled level is 5.921 eV and the lowest empty one 8.198, on the crystal's own zero. The band structure of this state, which has more k-points and is given with its DFT results, found its top 0.002 eV above the mesh's, so at 5.923 eV, and a gap of 2.275.

## The (112) face

The slab has 90 atoms in 5 repeats of the crystal, and as cut is 10.9 Å thick. No thicker one was run in DFT.

This is VASP's electrostatic energy of an electron, averaged over planes, on the slab's own zero. Each pair is a height above the slab's middle in Å and the energy in eV.

```
−12.16 5.698; −11.66 5.698; −11.16 5.698; −10.66 5.698; −10.16 5.697; −9.66 5.697; −9.16 5.697; −8.66 5.697; −8.16 5.695; −7.66 5.688; −7.16 5.639; −6.66 5.300; −6.16 2.998; −5.66 0.597; −5.16 −3.252; −4.66 −3.233; −4.16 −1.806; −3.66 −7.692; −3.16 −14.170; −2.66 −9.293; −2.16 −2.466; −1.66 −5.557; −1.16 −14.125; −0.66 −10.714; −0.16 −2.541; 0.34 −4.396; 0.84 −13.516; 1.34 −11.830; 1.84 −3.065; 2.34 −3.740; 2.84 −12.324; 3.34 −12.882; 3.84 −4.641; 4.34 −1.642; 4.84 −3.839; 5.34 −1.828; 5.84 1.499; 6.34 4.153; 6.84 5.496; 7.34 5.668; 7.84 5.692; 8.34 5.696; 8.84 5.697; 9.34 5.697; 9.84 5.697; 10.34 5.698; 10.84 5.698; 11.34 5.698; 11.84 5.698; 12.34 5.698
```

The vacuum level, read 1.5 Å from the cell's edge, is 5.698 eV. It changes by 0.000 eV over the next 0.7 Å inward.

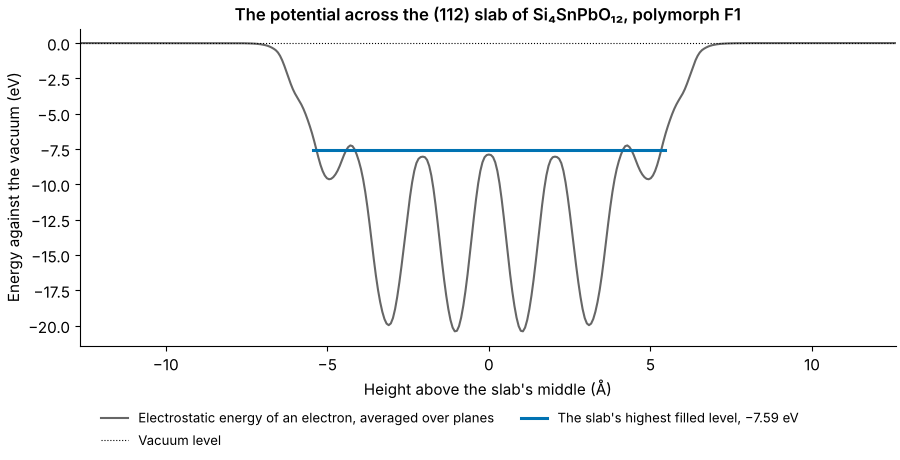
The potential across the (112) slab in r²SCAN+rVV10, with the slab's own highest filled level.

VASP printed the potential at each atom's core, and the levels at the k-points of the slab's highest filled one and its lowest empty one:

```
 average (electrostatic) potential at core
       1-124.3967       2-124.5242       3-126.0857       4-126.1917       5-123.9671
       6-123.8663       7-123.7572       8-123.7504       9-125.1839      10-125.0944
      11-125.0056      12-124.9803      13-124.9073      14-125.0569      15-125.1028
      16-125.4260      17-124.1538      18-124.1792      19-125.4184      20-125.4465
      21-124.5434      22-124.4486      23-124.7007      24-124.7547      25-124.8531
      26-124.8322      27-125.0055      28-124.9567      29-124.1429      30-124.1784
      31-124.1429      32-124.1784      33-125.0055      34-124.9567      35-124.8321
      36-124.8531      37-124.7547      38-124.7007      39-124.5434      40-124.4486
      41-125.4184      42-125.4464      43-124.1538      44-124.1791      45-125.1028
      46-125.4259      47-125.0568      48-124.9072      49-124.9802      50-125.0056
      51-125.1838      52-125.0944      53-123.7572      54-123.7503      55-123.9670
      56-123.8663      57-126.1916      58-126.0857      59-124.3966      60-124.5242
      61 -92.8398      62 -92.7559      63 -93.3420      64 -93.3527      65 -93.0978
      66 -93.2130      67 -93.3167      68 -93.2603      69 -92.9257      70 -92.9174
      71 -92.9173      72 -92.9256      73 -93.2603      74 -93.3166      75 -93.2129
      76 -93.0977      77 -93.3526      78 -93.3419      79 -92.7559      80 -92.8397
      81 -87.2869      82 -87.0796      83 -86.7841      84 -87.0796      85 -87.2869
      86 -61.2356      87 -61.7858      88 -62.3959      89 -61.7858      90 -61.2355

 k-point     1 :       0.0000    0.0000    0.0000
  band No.  band energies     occupation 
    293      -2.1885      2.00000
    294      -1.9140      2.00000
    295      -1.8884      2.00000
    296       0.0682      0.00000
    297       0.3197      0.00000
    298       0.3399      0.00000
```

The potential at each atom's core, in eV, is compared with that at the same site of the crystal. The atoms marked as inner give the shift between the two zeros, and the others show how far the face's influence reaches.

| Atom | Height (Å) | In the slab | In the crystal | Shift | Inner |
| --- | --- | --- | --- | --- | --- |
| O 3 | −5.99 | −126.086 | −116.617 | −9.468 |  |
| O 4 | −5.93 | −126.192 | −116.578 | −9.614 |  |
| O 1 | −5.36 | −124.397 | −116.617 | −7.779 |  |
| O 2 | −5.35 | −124.524 | −116.617 | −7.907 |  |
| Si 62 | −5.00 | −92.756 | −84.970 | −7.786 |  |
| Si 61 | −5.00 | −92.840 | −84.970 | −7.870 |  |
| O 5 | −4.89 | −123.967 | −116.578 | −7.389 |  |
| O 6 | −4.83 | −123.866 | −116.578 | −7.288 |  |
| Pb 86 | −4.38 | −61.236 | −53.807 | −7.428 |  |
| Sn 81 | −4.00 | −87.287 | −78.826 | −8.461 |  |
| O 7 | −3.65 | −123.757 | −116.578 | −7.179 |  |
| O 8 | −3.64 | −123.750 | −116.578 | −7.172 |  |
| O 12 | −3.39 | −124.980 | −116.578 | −8.402 |  |
| O 10 | −3.36 | −125.094 | −116.617 | −8.477 |  |
| O 9 | −3.35 | −125.184 | −116.617 | −8.567 |  |
| O 11 | −3.19 | −125.006 | −116.617 | −8.388 |  |
| O 14 | −3.15 | −125.057 | −116.617 | −8.439 |  |
| Si 66 | −3.12 | −93.213 | −84.970 | −8.243 |  |
| Si 65 | −3.10 | −93.098 | −84.970 | −8.128 |  |
| O 13 | −3.08 | −124.907 | −116.578 | −8.329 |  |
| Si 63 | −3.05 | −93.342 | −84.970 | −8.372 |  |
| Si 64 | −3.05 | −93.353 | −84.970 | −8.383 |  |
| O 15 | −2.83 | −125.103 | −116.617 | −8.486 |  |
| O 16 | −2.82 | −125.426 | −116.617 | −8.809 |  |
| O 18 | −2.77 | −124.179 | −116.578 | −7.601 |  |
| O 17 | −2.75 | −124.154 | −116.578 | −7.576 |  |
| Pb 87 | −2.28 | −61.786 | −53.807 | −7.979 |  |
| Sn 82 | −2.03 | −87.080 | −78.826 | −8.254 |  |
| O 19 | −1.38 | −125.418 | −116.578 | −8.841 | yes |
| O 20 | −1.38 | −125.447 | −116.578 | −8.868 | yes |
| O 21 | −1.31 | −124.543 | −116.617 | −7.926 | yes |
| O 22 | −1.31 | −124.449 | −116.617 | −7.831 | yes |
| O 23 | −1.14 | −124.701 | −116.617 | −8.083 | yes |
| O 24 | −1.12 | −124.755 | −116.578 | −8.177 | yes |
| Si 67 | −1.06 | −93.317 | −84.970 | −8.347 | yes |
| Si 68 | −1.06 | −93.260 | −84.970 | −8.291 | yes |
| Si 69 | −1.01 | −92.926 | −84.970 | −7.956 | yes |
| Si 70 | −1.01 | −92.917 | −84.970 | −7.948 | yes |
| O 25 | −0.95 | −124.853 | −116.578 | −8.275 | yes |
| O 26 | −0.93 | −124.832 | −116.617 | −8.215 | yes |
| O 27 | −0.76 | −125.005 | −116.617 | −8.388 | yes |
| O 28 | −0.76 | −124.957 | −116.617 | −8.339 | yes |
| O 29 | −0.69 | −124.143 | −116.578 | −7.565 | yes |
| O 30 | −0.69 | −124.178 | −116.578 | −7.600 | yes |
| Sn 83 | 0.00 | −86.784 | −78.826 | −7.958 | yes |
| Pb 88 | 0.00 | −62.396 | −53.807 | −8.589 | yes |
| O 31 | 0.69 | −124.143 | −116.578 | −7.565 | yes |
| O 32 | 0.69 | −124.178 | −116.578 | −7.600 | yes |
| O 33 | 0.76 | −125.005 | −116.617 | −8.388 | yes |
| O 34 | 0.76 | −124.957 | −116.617 | −8.339 | yes |
| O 35 | 0.93 | −124.832 | −116.617 | −8.215 | yes |
| O 36 | 0.95 | −124.853 | −116.578 | −8.275 | yes |
| Si 71 | 1.01 | −92.917 | −84.970 | −7.948 | yes |
| Si 72 | 1.01 | −92.926 | −84.970 | −7.956 | yes |
| Si 73 | 1.06 | −93.260 | −84.970 | −8.291 | yes |
| Si 74 | 1.06 | −93.317 | −84.970 | −8.347 | yes |
| O 37 | 1.12 | −124.755 | −116.578 | −8.177 | yes |
| O 38 | 1.14 | −124.701 | −116.617 | −8.083 | yes |
| O 39 | 1.31 | −124.543 | −116.617 | −7.926 | yes |
| O 40 | 1.31 | −124.449 | −116.617 | −7.831 | yes |
| O 41 | 1.38 | −125.418 | −116.578 | −8.841 | yes |
| O 42 | 1.38 | −125.446 | −116.578 | −8.868 | yes |
| Sn 84 | 2.03 | −87.080 | −78.826 | −8.254 |  |
| Pb 89 | 2.28 | −61.786 | −53.807 | −7.979 |  |
| O 43 | 2.75 | −124.154 | −116.578 | −7.576 |  |
| O 44 | 2.77 | −124.179 | −116.578 | −7.601 |  |
| O 46 | 2.82 | −125.426 | −116.617 | −8.808 |  |
| O 45 | 2.83 | −125.103 | −116.617 | −8.486 |  |
| Si 77 | 3.05 | −93.353 | −84.970 | −8.383 |  |
| Si 78 | 3.05 | −93.342 | −84.970 | −8.372 |  |
| O 48 | 3.08 | −124.907 | −116.578 | −8.329 |  |
| Si 76 | 3.10 | −93.098 | −84.970 | −8.128 |  |
| Si 75 | 3.12 | −93.213 | −84.970 | −8.243 |  |
| O 47 | 3.15 | −125.057 | −116.617 | −8.439 |  |
| O 50 | 3.18 | −125.006 | −116.617 | −8.388 |  |
| O 51 | 3.35 | −125.184 | −116.617 | −8.567 |  |
| O 52 | 3.36 | −125.094 | −116.617 | −8.477 |  |
| O 49 | 3.39 | −124.980 | −116.578 | −8.402 |  |
| O 54 | 3.64 | −123.750 | −116.578 | −7.172 |  |
| O 53 | 3.65 | −123.757 | −116.578 | −7.179 |  |
| Sn 85 | 4.00 | −87.287 | −78.826 | −8.461 |  |
| Pb 90 | 4.38 | −61.236 | −53.807 | −7.428 |  |
| O 56 | 4.83 | −123.866 | −116.578 | −7.288 |  |
| O 55 | 4.89 | −123.967 | −116.578 | −7.389 |  |
| Si 80 | 5.00 | −92.840 | −84.970 | −7.870 |  |
| Si 79 | 5.00 | −92.756 | −84.970 | −7.786 |  |
| O 60 | 5.35 | −124.524 | −116.617 | −7.907 |  |
| O 59 | 5.36 | −124.397 | −116.617 | −7.779 |  |
| O 57 | 5.93 | −126.192 | −116.578 | −9.614 |  |
| O 58 | 5.99 | −126.086 | −116.617 | −9.468 |  |

The 34 inner atoms' mean shift is −8.172 eV, with a scatter of 0.356.

No band edges are taken from this face, since the inner cores' shifts scatter by 0.36 eV, so its middle isn't like the crystal. Its own highest filled level lies 7.59 eV under the vacuum.

## The (102) face

The slab has 72 atoms in 4 repeats of the crystal, and as cut is 11.2 Å thick. No thicker one was run in DFT.

This is VASP's electrostatic energy of an electron, averaged over planes, on the slab's own zero. Each pair is a height above the slab's middle in Å and the energy in eV.

```
−12.29 6.561; −11.79 6.561; −11.29 6.561; −10.79 6.562; −10.29 6.562; −9.79 6.564; −9.29 6.566; −8.79 6.568; −8.29 6.570; −7.79 6.569; −7.29 6.552; −6.79 6.430; −6.29 5.662; −5.79 0.677; −5.29 −7.537; −4.79 −12.628; −4.29 −12.563; −3.79 −8.071; −3.29 −2.568; −2.79 −1.469; −2.29 −8.523; −1.79 −11.161; −1.29 −11.576; −0.79 −9.326; −0.29 −2.679; 0.21 −1.252; 0.71 −8.667; 1.21 −11.260; 1.71 −11.513; 2.21 −9.103; 2.71 −2.848; 3.21 −1.468; 3.71 −7.454; 4.21 −11.681; 4.71 −13.449; 5.21 −8.489; 5.71 −0.981; 6.21 5.335; 6.71 6.374; 7.21 6.543; 7.71 6.568; 8.21 6.570; 8.71 6.568; 9.21 6.566; 9.71 6.564; 10.21 6.563; 10.71 6.562; 11.21 6.561; 11.71 6.561; 12.21 6.561
```

The vacuum level, read 1.5 Å from the cell's edge, is 6.561 eV. It changes by 0.001 eV over the next 0.7 Å inward.

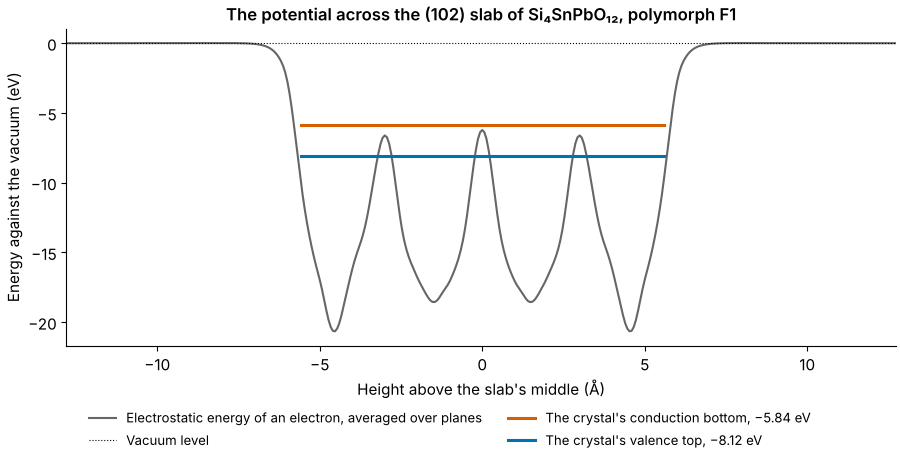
The potential across the (102) slab in r²SCAN+rVV10, with the crystal's band edges placed on it.

VASP printed the potential at each atom's core, and the levels at the k-points of the slab's highest filled one and its lowest empty one:

```
 average (electrostatic) potential at core
       1-122.6313       2-122.4114       3-123.4137       4-122.9945       5-124.0679
       6-124.1267       7-124.3895       8-124.4075       9-124.1628      10-124.2169
      11-124.2066      12-124.2100      13-124.3680      14-124.0986      15-124.0308
      16-123.9177      17-124.1523      18-124.1184      19-124.1472      20-124.0315
      21-124.0066      22-124.0510      23-124.1629      24-124.0386      25-124.0386
      26-124.1630      27-124.0509      28-124.0067      29-124.0315      30-124.1473
      31-124.1183      32-124.1524      33-123.9177      34-124.0308      35-124.0985
      36-124.3681      37-124.2100      38-124.2065      39-124.2168      40-124.1629
      41-124.4075      42-124.3894      43-124.1267      44-124.0679      45-122.9945
      46-123.4136      47-122.4113      48-122.6312      49 -92.2404      50 -92.1622
      51 -92.3748      52 -92.3700      53 -92.5793      54 -92.4515      55 -92.4944
      56 -92.4185      57 -92.4185      58 -92.4945      59 -92.4514      60 -92.5794
      61 -92.3700      62 -92.3748      63 -92.1622      64 -92.2403      65 -86.5323
      66 -86.2080      67 -86.2080      68 -86.5324      69 -61.5234      70 -61.3062
      71 -61.3062      72 -61.5234

 k-point     6 :       0.5000    0.5000    0.0000
  band No.  band energies     occupation 
    234      -1.0426      2.00000
    235      -0.8235      2.00000
    236      -0.8207      2.00000
    237       0.5358      0.00000
    238       0.5859      0.00000
    239       1.4013      0.00000

 k-point     1 :       0.0000    0.0000    0.0000
  band No.  band energies     occupation 
    234      -1.1199      2.00000
    235      -0.9100      2.00000
    236      -0.9048      2.00000
    237       0.0866      0.00000
    238       0.2492      0.00000
    239       1.2038      0.00000
```

The potential at each atom's core, in eV, is compared with that at the same site of the crystal. The atoms marked as inner give the shift between the two zeros, and the others show how far the face's influence reaches.

| Atom | Height (Å) | In the slab | In the crystal | Shift | Inner |
| --- | --- | --- | --- | --- | --- |
| O 1 | −5.57 | −122.631 | −116.617 | −6.014 |  |
| O 2 | −5.49 | −122.411 | −116.578 | −5.833 |  |
| O 3 | −5.44 | −123.414 | −116.578 | −6.836 |  |
| O 4 | −5.34 | −122.995 | −116.617 | −6.377 |  |
| Si 49 | −4.91 | −92.240 | −84.970 | −7.271 |  |
| O 5 | −4.86 | −124.068 | −116.617 | −7.451 |  |
| Si 50 | −4.84 | −92.162 | −84.970 | −7.192 |  |
| O 6 | −4.81 | −124.127 | −116.578 | −7.549 |  |
| Pb 69 | −4.48 | −61.523 | −53.807 | −7.716 |  |
| O 7 | −4.45 | −124.389 | −116.578 | −7.812 |  |
| Sn 65 | −4.43 | −86.532 | −78.826 | −7.706 |  |
| O 8 | −4.38 | −124.407 | −116.617 | −7.790 |  |
| Si 51 | −4.17 | −92.375 | −84.970 | −7.405 |  |
| Si 52 | −4.08 | −92.370 | −84.970 | −7.400 |  |
| O 9 | −3.69 | −124.163 | −116.617 | −7.545 |  |
| O 10 | −3.64 | −124.217 | −116.578 | −7.639 |  |
| O 11 | −3.41 | −124.207 | −116.578 | −7.629 |  |
| O 12 | −3.31 | −124.210 | −116.617 | −7.593 |  |
| O 13 | −2.56 | −124.368 | −116.617 | −7.751 |  |
| O 14 | −2.48 | −124.099 | −116.578 | −7.521 |  |
| O 15 | −2.46 | −124.031 | −116.578 | −7.453 |  |
| O 16 | −2.31 | −123.918 | −116.617 | −7.300 | yes |
| Si 53 | −2.03 | −92.579 | −84.970 | −7.610 | yes |
| Si 54 | −1.96 | −92.451 | −84.970 | −7.482 | yes |
| O 17 | −1.76 | −124.152 | −116.617 | −7.535 | yes |
| O 18 | −1.75 | −124.118 | −116.578 | −7.540 | yes |
| Pb 70 | −1.50 | −61.306 | −53.807 | −7.499 | yes |
| Sn 66 | −1.50 | −86.208 | −78.826 | −7.382 | yes |
| O 19 | −1.25 | −124.147 | −116.578 | −7.569 | yes |
| O 20 | −1.23 | −124.031 | −116.617 | −7.414 | yes |
| Si 55 | −1.03 | −92.494 | −84.970 | −7.525 | yes |
| Si 56 | −0.97 | −92.418 | −84.970 | −7.449 | yes |
| O 21 | −0.68 | −124.007 | −116.617 | −7.389 | yes |
| O 22 | −0.62 | −124.051 | −116.578 | −7.473 | yes |
| O 23 | −0.50 | −124.163 | −116.578 | −7.585 | yes |
| O 24 | −0.40 | −124.039 | −116.617 | −7.421 | yes |
| O 25 | 0.40 | −124.039 | −116.617 | −7.421 | yes |
| O 26 | 0.50 | −124.163 | −116.578 | −7.585 | yes |
| O 27 | 0.62 | −124.051 | −116.578 | −7.473 | yes |
| O 28 | 0.68 | −124.007 | −116.617 | −7.389 | yes |
| Si 57 | 0.97 | −92.418 | −84.970 | −7.449 | yes |
| Si 58 | 1.03 | −92.495 | −84.970 | −7.525 | yes |
| O 29 | 1.23 | −124.031 | −116.617 | −7.414 | yes |
| O 30 | 1.25 | −124.147 | −116.578 | −7.569 | yes |
| Pb 71 | 1.50 | −61.306 | −53.807 | −7.499 | yes |
| Sn 67 | 1.50 | −86.208 | −78.826 | −7.382 | yes |
| O 31 | 1.75 | −124.118 | −116.578 | −7.540 | yes |
| O 32 | 1.76 | −124.152 | −116.617 | −7.535 | yes |
| Si 59 | 1.96 | −92.451 | −84.970 | −7.482 | yes |
| Si 60 | 2.03 | −92.579 | −84.970 | −7.610 | yes |
| O 33 | 2.31 | −123.918 | −116.617 | −7.300 | yes |
| O 34 | 2.46 | −124.031 | −116.578 | −7.453 |  |
| O 35 | 2.48 | −124.099 | −116.578 | −7.520 |  |
| O 36 | 2.56 | −124.368 | −116.617 | −7.751 |  |
| O 37 | 3.31 | −124.210 | −116.617 | −7.593 |  |
| O 38 | 3.41 | −124.207 | −116.578 | −7.629 |  |
| O 39 | 3.64 | −124.217 | −116.578 | −7.639 |  |
| O 40 | 3.69 | −124.163 | −116.617 | −7.545 |  |
| Si 61 | 4.08 | −92.370 | −84.970 | −7.400 |  |
| Si 62 | 4.17 | −92.375 | −84.970 | −7.405 |  |
| O 41 | 4.38 | −124.407 | −116.617 | −7.790 |  |
| Sn 68 | 4.43 | −86.532 | −78.826 | −7.706 |  |
| O 42 | 4.45 | −124.389 | −116.578 | −7.811 |  |
| Pb 72 | 4.48 | −61.523 | −53.807 | −7.716 |  |
| O 43 | 4.81 | −124.127 | −116.578 | −7.549 |  |
| Si 63 | 4.84 | −92.162 | −84.970 | −7.192 |  |
| O 44 | 4.86 | −124.068 | −116.617 | −7.451 |  |
| Si 64 | 4.91 | −92.240 | −84.970 | −7.271 |  |
| O 45 | 5.34 | −122.995 | −116.617 | −6.377 |  |
| O 46 | 5.44 | −123.414 | −116.578 | −6.836 |  |
| O 47 | 5.49 | −122.411 | −116.578 | −5.833 |  |
| O 48 | 5.57 | −122.631 | −116.617 | −6.014 |  |

The 30 inner atoms' mean shift is −7.478 eV, with a scatter of 0.083.

So the crystal's valence top lies at 5.923 + (−7.478) = −1.555 eV on the slab's zero. The ionisation energy is 6.561 − (−1.555) = 8.116 eV. The electron affinity is that less the gap, 8.116 − 2.275 = 5.841 eV.

To test the mesh, the slab's starting geometry is run on 4×2×1 and on 5×3×1. The cores' potentials and the planar averages, on each in turn:

```
 average (electrostatic) potential at core
       1-122.5855       2-122.3487       3-123.3541       4-123.0202       5-124.0917
       6-124.0860       7-124.3648       8-124.4272       9-124.1868      10-124.1635
      11-124.2146      12-124.2175      13-124.3955      14-124.0907      15-124.0488
      16-123.9253      17-124.1580      18-124.1020      19-124.1559      20-124.0244
      21-124.0047      22-124.0439      23-124.1663      24-124.0330      25-124.0330
      26-124.1663      27-124.0439      28-124.0047      29-124.0244      30-124.1559
      31-124.1020      32-124.1581      33-123.9253      34-124.0488      35-124.0907
      36-124.3955      37-124.2175      38-124.2146      39-124.1635      40-124.1868
      41-124.4272      42-124.3649      43-124.0860      44-124.0917      45-123.0202
      46-123.3541      47-122.3487      48-122.5855      49 -92.2216      50 -92.1532
      51 -92.3643      52 -92.3461      53 -92.5888      54 -92.4352      55 -92.4952
      56 -92.4077      57 -92.4077      58 -92.4952      59 -92.4353      60 -92.5888
      61 -92.3461      62 -92.3643      63 -92.1532      64 -92.2216      65 -86.5821
      66 -86.1995      67 -86.1995      68 -86.5821      69 -61.4708      70 -61.2986
      71 -61.2986      72 -61.4708

−11.29 6.552; −9.79 6.551; −8.29 6.559; −6.79 6.438; −5.29 −7.505; −3.79 −8.139; −2.29 −8.536; −0.79 −9.321; 0.71 −8.661; 2.21 −9.117; 3.71 −7.518; 5.21 −8.461; 6.71 6.385; 8.21 6.560; 9.71 6.551; 11.21 6.552

 average (electrostatic) potential at core
       1-122.5842       2-122.3478       3-123.3524       4-123.0190       5-124.0907
       6-124.0852       7-124.3638       8-124.4261       9-124.1858      10-124.1625
      11-124.2138      12-124.2167      13-124.3945      14-124.0899      15-124.0479
      16-123.9242      17-124.1569      18-124.1010      19-124.1549      20-124.0233
      21-124.0036      22-124.0429      23-124.1652      24-124.0318      25-124.0318
      26-124.1652      27-124.0429      28-124.0036      29-124.0233      30-124.1549
      31-124.1010      32-124.1569      33-123.9242      34-124.0479      35-124.0899
      36-124.3945      37-124.2167      38-124.2138      39-124.1626      40-124.1858
      41-124.4261      42-124.3638      43-124.0852      44-124.0907      45-123.0190
      46-123.3524      47-122.3478      48-122.5842      49 -92.2212      50 -92.1530
      51 -92.3640      52 -92.3458      53 -92.5882      54 -92.4347      55 -92.4945
      56 -92.4071      57 -92.4071      58 -92.4945      59 -92.4347      60 -92.5882
      61 -92.3458      62 -92.3640      63 -92.1530      64 -92.2213      65 -86.5817
      66 -86.1989      67 -86.1989      68 -86.5817      69 -61.4703      70 -61.2981
      71 -61.2981      72 -61.4703

−11.29 6.552; −9.79 6.550; −8.29 6.558; −6.79 6.438; −5.29 −7.505; −3.79 −8.138; −2.29 −8.536; −0.79 −9.320; 0.71 −8.661; 2.21 −9.117; 3.71 −7.517; 5.21 −8.460; 6.71 6.385; 8.21 6.559; 9.71 6.550; 11.21 6.552
```

The vacuum level less the inner cores' mean is 6.552 − (−108.936) = 115.488 eV on the first, and 6.552 − (−108.935) = 115.487 on the second.

At each point of the relaxation the driver returned the mean vacuum level and the held cores' mean potential, in eV.

| Point | Vacuum | Cores | Difference |
| --- | --- | --- | --- |
| 1 | 6.552 | −108.936 | 115.488 |
| 2 | 6.561 | −108.939 | 115.500 |

For both energies the error in eV is 0.083 for the inner cores' scatter, 0.012 for the last step of the relaxation and 0.001 for the mesh, which combine as √(0.083² + 0.012² + 0.001²) = 0.084. The slab's highest filled level lies 0.73 eV above the crystal's valence top. Within the atoms' spheres it is 98% O p, with 98% on the 50% of the atoms that lie within 2.5 Å of the outermost. The slab's lowest empty level lies 0.63 eV below the crystal's conduction bottom. Within the atoms' spheres it is 43% O p, 33% Pb s and 10% O s, with 85% on the 50% of the atoms that lie within 2.5 Å of the outermost.

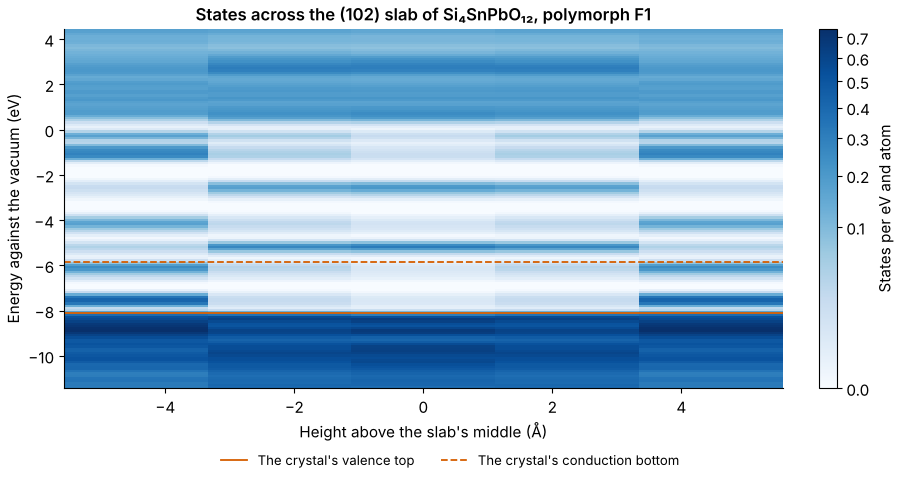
The density of states in slices across the (102) slab in r²SCAN+rVV10, counting only what lies within the atoms' spheres, with each atom shared between its two nearest slices. It comes from a 4×2×1 mesh with each level broadened by a Gaussian of 0.1 eV, so edges are blurred and a wide band can show false dips. The colour scale is stretched at its low end, so that faint states show.

These are the states per eV and atom near the edges, by slices of height in Å, for the upper half of the slab. Energies are in eV from the crystal's valence top.

| Energy | −1.1 to 1.1 | 1.1 to 3.3 | 3.3 to 5.6 |
| --- | --- | --- | --- |
| −2.47 | 0.488 | 0.465 | 0.406 |
| −2.27 | 0.544 | 0.486 | 0.405 |
| −2.07 | 0.579 | 0.545 | 0.519 |
| −1.87 | 0.571 | 0.575 | 0.496 |
| −1.67 | 0.635 | 0.580 | 0.436 |
| −1.47 | 0.624 | 0.553 | 0.496 |
| −1.27 | 0.466 | 0.460 | 0.489 |
| −1.07 | 0.441 | 0.464 | 0.555 |
| −0.87 | 0.651 | 0.602 | 0.684 |
| −0.67 | 0.589 | 0.559 | 0.730 |
| −0.47 | 0.545 | 0.520 | 0.677 |
| −0.27 | 0.652 | 0.622 | 0.570 |
| −0.07 | 0.306 | 0.356 | 0.385 |
| 0.13 | 0.018 | 0.023 | 0.038 |
| 0.33 | 0.003 | 0.008 | 0.132 |
| 0.53 | 0.007 | 0.024 | 0.418 |
| 0.73 | 0.005 | 0.018 | 0.338 |
| 0.93 | 0.000 | 0.001 | 0.023 |
| 1.13 | 0.000 | 0.000 | 0.000 |
| 1.33 | 0.000 | 0.000 | 0.000 |
| 1.53 | 0.001 | 0.003 | 0.013 |
| 1.73 | 0.004 | 0.011 | 0.060 |
| 1.93 | 0.008 | 0.032 | 0.210 |
| 2.13 | 0.005 | 0.025 | 0.180 |
| 2.33 | 0.000 | 0.002 | 0.016 |
| 2.53 | 0.004 | 0.003 | 0.001 |
| 2.73 | 0.081 | 0.070 | 0.016 |
| 2.93 | 0.321 | 0.269 | 0.042 |
| 3.13 | 0.084 | 0.070 | 0.010 |
| 3.33 | 0.001 | 0.001 | 0.000 |
| 3.53 | 0.001 | 0.003 | 0.012 |
| 3.73 | 0.007 | 0.014 | 0.064 |
| 3.93 | 0.011 | 0.030 | 0.171 |
| 4.13 | 0.005 | 0.016 | 0.107 |
| 4.33 | 0.000 | 0.002 | 0.015 |
| 4.53 | 0.000 | 0.000 | 0.000 |
| 4.73 | 0.000 | 0.000 | 0.000 |

## The (001) face

The slab has 72 atoms in 2 repeats of the crystal, and as cut is 17.8 Å thick. No thicker one was run in DFT.

This is VASP's electrostatic energy of an electron, averaged over planes, on the slab's own zero. Each pair is a height above the slab's middle in Å and the energy in eV.

```
−15.60 6.736; −15.10 6.737; −14.60 6.737; −14.10 6.737; −13.60 6.738; −13.10 6.738; −12.60 6.739; −12.10 6.738; −11.60 6.733; −11.10 6.708; −10.60 6.594; −10.10 6.104; −9.60 4.809; −9.10 4.121; −8.60 4.582; −8.10 2.121; −7.60 −9.795; −7.10 −6.976; −6.60 −11.078; −6.10 −6.503; −5.60 −10.412; −5.10 −0.513; −4.60 −2.369; −4.10 −1.367; −3.60 −3.571; −3.10 −10.770; −2.60 −8.670; −2.10 −10.716; −1.60 −8.356; −1.10 −7.925; −0.60 0.629; −0.10 −0.262; 0.40 0.323; 0.90 −2.582; 1.40 −10.804; 1.90 −8.052; 2.40 −11.093; 2.90 −8.300; 3.40 −8.798; 3.90 −0.398; 4.40 −2.547; 4.90 −0.982; 5.40 −6.319; 5.90 −8.908; 6.40 −9.241; 6.90 −9.438; 7.40 −8.718; 7.90 −3.542; 8.40 4.571; 8.90 4.224; 9.40 4.376; 9.90 5.631; 10.40 6.476; 10.90 6.681; 11.40 6.728; 11.90 6.737; 12.40 6.739; 12.90 6.738; 13.40 6.738; 13.90 6.737; 14.40 6.737; 14.90 6.737; 15.40 6.736
```

The vacuum level, read 1.5 Å from the cell's edge, is 6.737 eV. It changes by 0.000 eV over the next 0.7 Å inward.

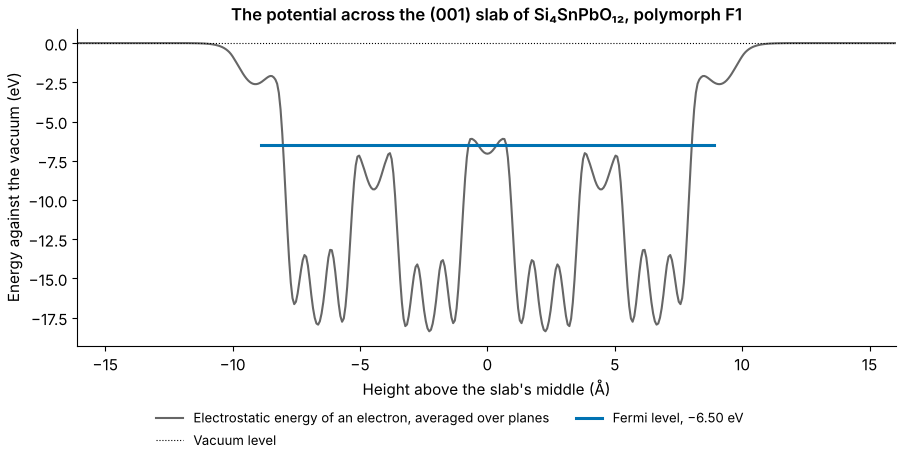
The potential across the (001) slab in r²SCAN+rVV10, with its Fermi level.

At each point of the relaxation the driver returned the mean vacuum level and the held cores' mean potential, in eV.

| Point | Vacuum | Cores | Difference |
| --- | --- | --- | --- |
| 1 | 6.700 | −111.222 | 117.922 |
| 2 | 6.737 | −111.263 | 118.000 |

```
 E-fermi :   0.2336     XC(G=0):  -7.3596     alpha+bet : -8.3981
```

The slab's Fermi level is 0.234 eV, so its work function is 6.50 eV. The crystal has a gap and this slab has none, so the face's own states hold the Fermi level, and it gives no band edges.

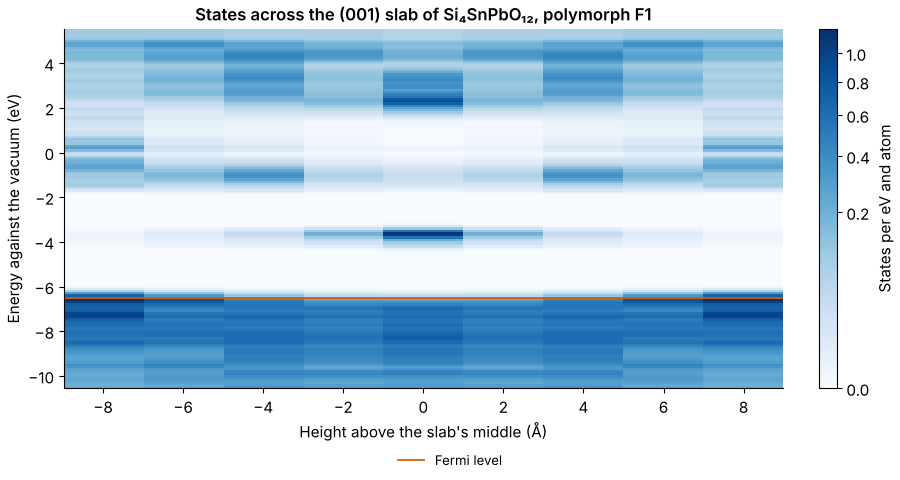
The density of states in slices across the (001) slab in r²SCAN+rVV10, counting only what lies within the atoms' spheres, with each atom shared between its two nearest slices. It comes from a 4×2×1 mesh with each level broadened by a Gaussian of 0.1 eV, so edges are blurred and a wide band can show false dips. The colour scale is stretched at its low end, so that faint states show.

## The alignment

| Face | Ionisation energy, r²SCAN+rVV10 (eV) | Electron affinity (eV) |
| --- | --- | --- |
| (102) | 8.12 | 5.84 |

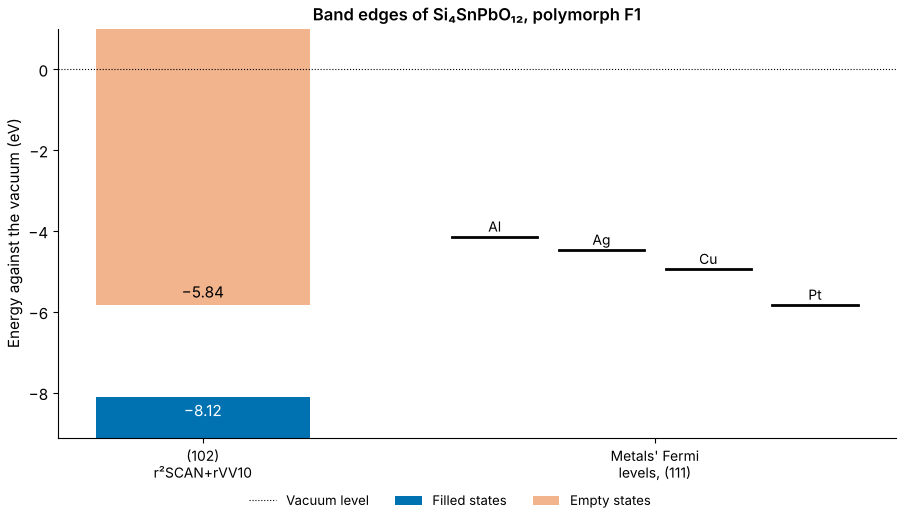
The band edges against the vacuum, face by face, beside the Fermi levels of metals as calculated in r²SCAN+rVV10.

In r²SCAN+rVV10 the (102) slab has a filled level 0.73 eV above the valence top, with 98% of it on the outer 50% of the atoms and an empty level 0.63 eV below the conduction bottom, with 85% of it on the outer 50% of the atoms.

By the Schottky–Mott rule a metal of work function Φ has a barrier of Φ less the affinity for electrons, and of the ionisation energy less Φ for holes. A negative barrier means that carriers spill in. Real interfaces have states of their own, which draw the barriers toward a common value. The metals' work functions come from (111) slabs, calculated in r²SCAN+rVV10 by the same method. For each, the Fermi level and the planar average were:

```
Al, 9 layers, 20×20×1 mesh

 E-fermi :   4.0038     XC(G=0):  -7.6679     alpha+bet : -9.9940

−14.64 8.146; −13.14 8.146; −11.64 8.032; −10.14 3.371; −8.64 −3.695; −7.14 −11.490; −5.64 3.044; −4.14 −6.661; −2.64 −9.401; −1.14 3.188; 0.36 −9.142; 1.86 −6.858; 3.36 3.047; 4.86 −11.383; 6.36 −4.547; 7.86 2.814; 9.36 −13.411; 10.86 7.278; 12.36 8.130; 13.86 8.147; 15.36 8.145
```

So Al has 8.146 − (4.004) = 4.14 eV.

```
Ag, 9 layers, 20×20×1 mesh

 E-fermi :   3.0705     XC(G=0):  -8.9833     alpha+bet : -6.3007

−15.12 7.538; −13.62 7.537; −12.12 7.489; −10.62 5.384; −9.12 −10.134; −7.62 −4.396; −6.12 2.654; −4.62 −13.264; −3.12 0.235; −1.62 −0.237; −0.12 −13.071; 1.38 2.918; 2.88 −5.026; 4.38 −9.917; 5.88 3.656; 7.38 −9.875; 8.88 −4.741; 10.38 3.585; 11.88 7.450; 13.38 7.536; 14.88 7.538
```

So Ag has 7.538 − (3.070) = 4.47 eV.

```
Cu, 10 layers, 22×22×1 mesh

 E-fermi :   1.7365     XC(G=0):  -9.4817     alpha+bet : -7.3724

−14.81 6.679; −13.31 6.674; −11.81 6.627; −10.31 4.255; −8.81 −5.879; −7.31 −8.695; −5.81 −1.137; −4.31 0.255; −2.81 −7.567; −1.31 −7.301; 0.19 0.661; 1.69 −1.623; 3.19 −9.003; 4.69 −5.147; 6.19 1.355; 7.69 −3.765; 9.19 −9.046; 10.69 5.743; 12.19 6.656; 13.69 6.675; 15.19 6.680
```

So Cu has 6.679 − (1.736) = 4.94 eV.

```
Pt, 9 layers, 20×20×1 mesh

 E-fermi :   4.3449     XC(G=0): -10.1580     alpha+bet : -9.2344

−14.69 10.172; −13.19 10.170; −11.69 10.127; −10.19 6.765; −8.69 −10.223; −7.19 −10.721; −5.69 3.965; −4.19 −12.144; −2.69 −10.215; −1.19 3.995; 0.31 −12.902; 1.81 −9.117; 3.31 3.831; 4.81 −13.684; 6.31 −8.427; 7.81 4.113; 9.31 −14.334; 10.81 9.616; 12.31 10.164; 13.81 10.171; 15.31 10.172
```

So Pt has 10.172 − (4.345) = 5.83 eV.

The barriers are those on (102) in r²SCAN+rVV10, whose ionisation energy is 8.12 eV and affinity 5.84 eV.

| Metal | Φ on (111) (eV) | Barrier for electrons (eV) | Barrier for holes (eV) |
| --- | --- | --- | --- |
| Al | 4.14 | −1.70 | 3.97 |
| Ag | 4.47 | −1.37 | 3.65 |
| Cu | 4.94 | −0.90 | 3.17 |
| Pt | 5.83 | −0.01 | 2.29 |

## Wall times

VASP, r²SCAN+rVV10: the crystal of 18 atoms on a 6×6×3 mesh took 2 minutes on a machine with 16 CPU cores.

## Result

On (102), the lowest of the faces that give band edges in DFT, the ionisation energy is 8.12 ± 0.08 eV and the electron affinity 5.84 ± 0.08 eV in r²SCAN+rVV10, with a gap of 2.27 eV. The error in eV is 0.083 for the inner cores' scatter, 0.012 for the last step of the relaxation and 0.001 for the mesh, which combine as √(0.083² + 0.012² + 0.001²) = 0.084, and leaves out the functional's own.

By the Schottky–Mott rule, which ignores the interface's own states, the barrier for electrons from Al is none, and that for holes from Pt is 2.29 eV. Water's redox levels weren't simulated, so nothing is claimed about splitting it.

## Limits

The faces are clean and in vacuum. Water, adsorbates or another termination add dipoles, which would move these levels. Spin–orbit coupling is left out, and would move an edge that lies on a heavy element. (112) gives no band edges, since the inner cores' shifts scatter by 0.36 eV, so its middle isn't like the crystal. (001) gives no band edges, since its slab has no gap, so the face's own states set the potential inside it. There is no hybrid correction, since the slab has no gap in one of the two functionals, so the gap is probably too narrow and the ionisation energy too small.

Further known sources of error: the slab's atoms that were held still.
